# Inelastic neutron scattering: Na9CaCu9Hg6Pd2Br36, polymorph F1

The nominal charges in Na9CaCu9Hg6Pd2Br36 are Na +1, Ca +2, Cu +1, Hg +2, Pd +2 and Br -1.

The phonons here are calculated in the learned interatomic potential that was used for the structure search.

A neutron that creates a phonon loses that phonon's energy, so the scattering at each momentum transfer Q maps the spectrum. For one mode of angular frequency ω and eigenvector e, the strength is |Σ b·exp(−Q·U·Q/2)·(Q·e)/√m|²·(n + 1)·ħ/(2ω). Σ runs over the primitive cell's N atoms, b is the natural element's coherent scattering length in pymatgen's table, U the atom's mean square displacement, m its mass and n the mode's occupation. The dynamical matrix is taken at Q with the atoms' positions in its phases, so e already holds the phase factor through which the atoms interfere. S(Q, E) is the sum of the strengths in an energy bin, averaged over the directions of Q, and divided by N and by the bin's width. Modes under 0.1 THz are left out.

Polymorph F1's values are those of ordering F1-1 (P1, 63 atoms) alone. It stands for 99% of the weight at 300 K, which is its own and that of any other orderings that weren't calculated and are assigned to it. It is periodic, so disorder among the sites isn't included.

## Polymorph F1

The phonons are the learned potential's, from a supercell of 1764 atoms. In each of 40 shells of Q, 0.25 1/Å thick, 100 vectors were drawn at random. The table gives S(Q, E) in thousandths of fm² per meV and atom, averaged over ranges of Q in 1/Å. Empty rows are skipped. Below the optical modes the scattering comes from few of the vectors, and is the least sure. Warming fills the low modes, but its thermal factor also weakens every one-phonon line, so the warm spectrum can lie under the cold one at high energies.

| Energy (meV) | 20 K, Q 0 to 2 | 20 K, Q 2 to 4 | 20 K, Q 4 to 6 | 20 K, Q 6 to 8 | 20 K, Q 8 to 10 | 300 K, Q 2 to 10 |
| --- | --- | --- | --- | --- | --- | --- |
| 0.0 to 0.8 | 3.0 | 33.4 | 51.6 | 90.2 | 214.0 | 274.7 |
| 0.8 to 1.7 | 16.6 | 84.6 | 198.0 | 355.9 | 618.0 | 647.3 |
| 1.7 to 2.5 | 28.8 | 287.6 | 664.1 | 1187.6 | 1719.7 | 1494.8 |
| 2.5 to 3.3 | 27.4 | 285.2 | 694.8 | 1225.8 | 1758.1 | 1444.8 |
| 3.3 to 4.2 | 25.5 | 270.7 | 645.3 | 1087.6 | 1623.8 | 1206.9 |
| 4.2 to 5.0 | 18.1 | 220.2 | 523.9 | 896.9 | 1340.0 | 909.4 |
| 5.0 to 5.8 | 14.0 | 173.5 | 407.5 | 700.9 | 1024.1 | 640.8 |
| 5.8 to 6.7 | 10.0 | 114.0 | 276.4 | 465.6 | 673.3 | 390.2 |
| 6.7 to 7.5 | 7.9 | 82.1 | 198.3 | 336.8 | 478.0 | 263.0 |
| 7.5 to 8.3 | 6.9 | 71.4 | 177.0 | 308.5 | 432.6 | 227.3 |
| 8.3 to 9.2 | 5.9 | 61.4 | 151.0 | 267.4 | 377.4 | 187.2 |
| 9.2 to 10.0 | 5.1 | 47.8 | 117.8 | 212.7 | 292.0 | 141.2 |
| 10.0 to 10.8 | 5.0 | 38.0 | 94.2 | 172.1 | 245.2 | 107.0 |
| 10.8 to 11.6 | 4.5 | 35.1 | 88.8 | 157.1 | 226.1 | 93.8 |
| 11.6 to 12.5 | 3.8 | 27.5 | 70.7 | 127.2 | 184.6 | 70.5 |
| 12.5 to 13.3 | 3.8 | 28.6 | 70.6 | 128.1 | 186.8 | 72.4 |
| 13.3 to 14.1 | 3.6 | 25.5 | 64.2 | 113.0 | 162.2 | 61.9 |
| 14.1 to 15.0 | 4.1 | 24.9 | 63.7 | 111.6 | 165.1 | 56.9 |
| 15.0 to 15.8 | 2.9 | 15.6 | 40.2 | 70.1 | 97.0 | 32.4 |
| 15.8 to 16.6 | 4.7 | 23.4 | 60.0 | 105.9 | 149.2 | 45.9 |
| 16.6 to 17.5 | 4.4 | 23.1 | 59.7 | 104.9 | 149.1 | 45.5 |
| 17.5 to 18.3 | 4.8 | 24.6 | 63.8 | 107.0 | 158.1 | 45.9 |
| 18.3 to 19.1 | 4.6 | 22.6 | 55.7 | 97.2 | 137.9 | 40.3 |
| 19.1 to 20.0 | 4.2 | 20.6 | 51.5 | 85.6 | 120.7 | 35.1 |
| 20.0 to 20.8 | 4.4 | 22.6 | 60.5 | 106.2 | 145.2 | 40.9 |
| 20.8 to 21.6 | 3.8 | 17.7 | 52.3 | 87.8 | 126.6 | 32.7 |
| 21.6 to 22.5 | 3.1 | 13.8 | 37.4 | 66.7 | 96.7 | 23.9 |
| 22.5 to 23.3 | 5.5 | 22.5 | 61.5 | 109.5 | 155.2 | 40.2 |
| 23.3 to 24.1 | 2.8 | 11.7 | 32.0 | 57.7 | 78.0 | 19.1 |
| 24.1 to 25.0 | 3.7 | 15.2 | 42.6 | 74.5 | 103.2 | 24.2 |
| 25.0 to 25.8 | 1.4 | 6.4 | 16.0 | 27.3 | 37.9 | 9.9 |
| 25.8 to 26.6 | 1.0 | 3.7 | 11.6 | 19.0 | 26.3 | 5.9 |
| 26.6 to 27.5 | 0.9 | 4.2 | 11.4 | 19.4 | 26.8 | 7.7 |
| 27.5 to 28.3 | 1.1 | 4.8 | 13.0 | 24.5 | 35.3 | 8.3 |
| 28.3 to 29.1 | 0.7 | 2.5 | 7.2 | 13.5 | 18.6 | 4.4 |
| 29.1 to 30.0 | 0.6 | 2.3 | 6.4 | 12.8 | 19.0 | 3.5 |
| 30.8 to 31.6 | 1.6 | 5.1 | 16.0 | 32.1 | 45.2 | 12.3 |
| 31.6 to 32.4 | 0.7 | 2.4 | 6.5 | 14.0 | 20.2 | 3.8 |

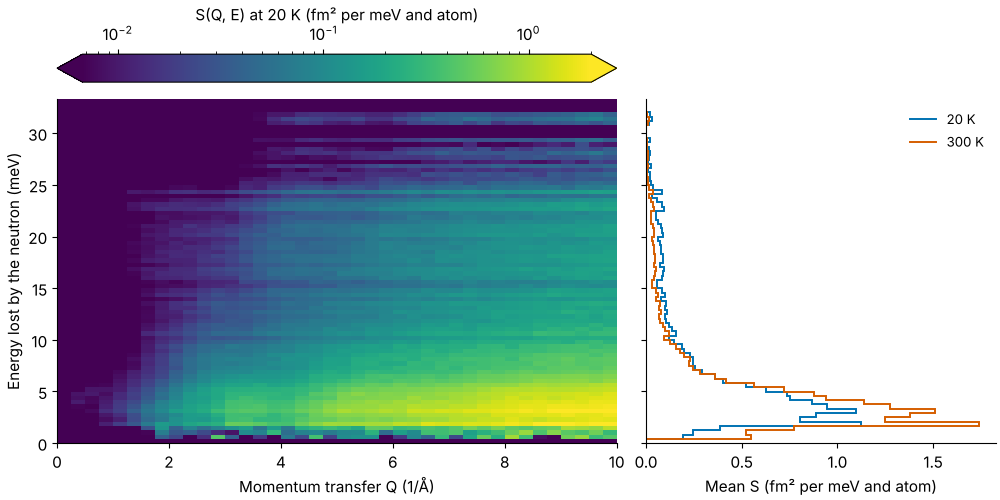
The coherent one-phonon scattering by a powder of F1 at 20 K (left, on a logarithmic scale), and its mean over Q from 2 to 10 1/Å at two temperatures (right). The speckle comes from sampling 100 vectors in each shell of Q.

These are the peaks of the mean spectrum at 20 K. A peak is a bin, 0.42 meV wide, that stands over three combined standard errors above the dip between it and any higher one. The search starts after the first bin that lies wholly above 0.1 THz, and at most the ten highest are listed.

| Energy (meV) | THz | S (fm² per meV and atom) | Standard error of S over ten batches of directions |
| --- | --- | --- | --- |
| 1.9 | 0.45 | 1.1241 | ±0.0157 |
| 3.1 | 0.75 | 1.0963 | ±0.0121 |
| 10.6 | 2.56 | 0.1565 | ±0.0011 |
| 12.7 | 3.07 | 0.1104 | ±0.0019 |
| 13.5 | 3.27 | 0.1052 | ±0.0012 |
| 14.4 | 3.47 | 0.0994 | ±0.0008 |
| 16.8 | 4.07 | 0.0936 | ±0.0016 |
| 18.1 | 4.38 | 0.0894 | ±0.0010 |
| 20.2 | 4.88 | 0.0860 | ±0.0010 |
| 22.7 | 5.48 | 0.0923 | ±0.0011 |

## Limits

As a test, six supercells were drawn from the harmonic phonons' own distribution of displacements, with zero-point motion. This is the rms force that the harmonic constants miss in them, as a share of the whole, at the first of 100, 300 and 600 K where it passes 40%. The test's supercell is smaller than the phonons', and has harmonic constants of its own. A large share need not shift an element's mean frequency much.

| T (K) | All atoms of F1 | Na | Ca | Cu | Br | Pd | Hg |
| --- | --- | --- | --- | --- | --- | --- | --- |
| 100 | 29% | 30% | 18% | 44% | 29% | 13% | 26% |
| 300 | 53% | 47% | 32% | 77% | 50% | 24% | 44% |

The bars cover the sampling alone. Incoherent scattering, absorption, scattering by several phonons and the modes' widths are left out, as is which Q and E an instrument can reach. For these phonons DFT's structure of F1 was relaxed afresh in the learned potential, which changed it by 1.3% in volume and up to 0.62 Å in an atom's place. The phonons are those of the result, which can differ from the search's structure too. In F1 53% of the rms force at 300 K isn't harmonic, so its values at that temperature and above are rough. For Cu in F1 44% of the rms force isn't harmonic at 100 K, so that element's motion is rough from there. No separate long-range electric term is added to the phonons, so the splitting of longitudinal from transverse optical modes is missing at Γ and rough near it. Neutrons are strongly absorbed by natural Hg, and that absorption is left out.
